# The electronic properties of each polymorph of Ba2AuF7

The nominal charges in Ba2AuF7 are Ba +2, Au +3 and F -1. A search with a learned interatomic potential found its low states, of which a few were chosen to stand for the rest. The states were relaxed in DFT (VASP 6.6.1, r²SCAN+rVV10, PAW, a cutoff of 600 eV, no spin-orbit coupling and no U), keeping their symmetry. They were picked by the potential's energies, as the lowest states of the close polymorphs and of some unlike ones, so some low states are left out. The relaxations used a coarser k-mesh than the final energies and bands. Spins started parallel, so other magnetic orders weren't tried here. A structure is given by its space group, its conventional cell in Å and degrees, and one atom of each site, with its Wyckoff position and fractional coordinates. Wave vectors and meshes refer to the primitive cell that was calculated, which isn't always the one printed. An atom's neighbours are those within 1.2 times the distance of its nearest, with each distance scaled by the two atoms' covalent radii, and any within the sum of those radii.

The states, with their space group (at a looser tolerance than in the listed structures), their energy in meV per atom above the lowest in DFT and in the learned potential, their volume in Å³/atom, and their r²SCAN+rVV10 gap in eV:
S1 (an ordered state), C2/m: 0.0, 0.0, 16.21, 2.19 (6.23 in the hybrid)
S2 (an ordered state), P2/m: +0.5, +0.9, 16.21, 1.99 (6.04 in the hybrid)
S4 (an ordered state), P1: +5.1, +6.0, 16.24, 2.04 (6.09 in the hybrid)
S3 (an ordered state), P1: +5.9, +5.9, 16.31, 1.96 (6.02 in the hybrid)
S5 (an ordered state), C2/c: +6.8, +6.4, 16.31, 2.44 (6.39 in the hybrid)
S6 (an ordered state), P21/c: +6.8, +7.0, 16.29, 2.46 (6.41 in the hybrid)
S8 (an ordered state), P-1: +8.2, +8.2, 16.34, 2.51 (6.50 in the hybrid)
S7 (an ordered state), P-1: +8.7, +8.0, 16.38, 2.64 (6.65 in the hybrid)
S19 (an ordered state), P-1: +11.0, +11.2, 16.41, 2.46 (6.41 in the hybrid)
S31 (an ordered state), P-1: +14.3, +13.1, 16.51, 2.58 (6.56 in the hybrid)
S33 (an ordered state), P-1: +14.4, +13.4, 16.49, 2.62 (6.61 in the hybrid)
S90 (an ordered state), P1: +19.1, +19.1, 16.57, 2.29 (6.21 in the hybrid)
S96 (an ordered state), C2: +24.3, +20.1, 16.46, 2.15 (6.15 in the hybrid)
S205 (an ordered state), P-1: +28.5, +28.1, 16.60, 2.45 (6.40 in the hybrid)
The hybrid's share of exact exchange is 1/ε∞. For S2, S5, S6, S19, S31, S33, S90, S96, S205, S7, S3, S4 and S8 it was taken from another low structure's ε∞. Any other ordering takes its framework's.

The polymorphs in DFT, with the static energy of the lowest state calculated for each, in meV per atom above the lowest of all and then against the competing mixture:
S1: 0.0, -9.4
S2: +0.5, -8.9
S4: +5.1, -4.3
S3: +5.9, -3.5
S5: +6.8, -2.5
S6: +6.8, -2.5
S8: +8.2, -1.2
S7: +8.7, -0.7
S19: +11.0, +1.6
S31: +14.3, +4.9
S33: +14.4, +5.0
S90: +19.1, +9.7
S96: +24.3, +14.9
S205: +28.5, +19.1
In static DFT Ba2AuF7 lies 9.4 meV/atom below BaF2 and BaAu2F8, which are DFT's lowest mixture of the solids that the potential put in a mixture at any temperature. With the potential's free energies shifted by DFT, the lowest polymorph with DFT and its free energy above the products in meV per atom are S1 at -8.5 at 100 K, S1 at -6.9 at 300 K, S5 at -6.8 at 450 K, S5 at -8.2 at 600 K and S5 at -10.9 at 900 K. On that basis, at 100, 300, 450, 600 and 900 K Ba2AuF7 would not split into BaAu2F8 and BaF2.

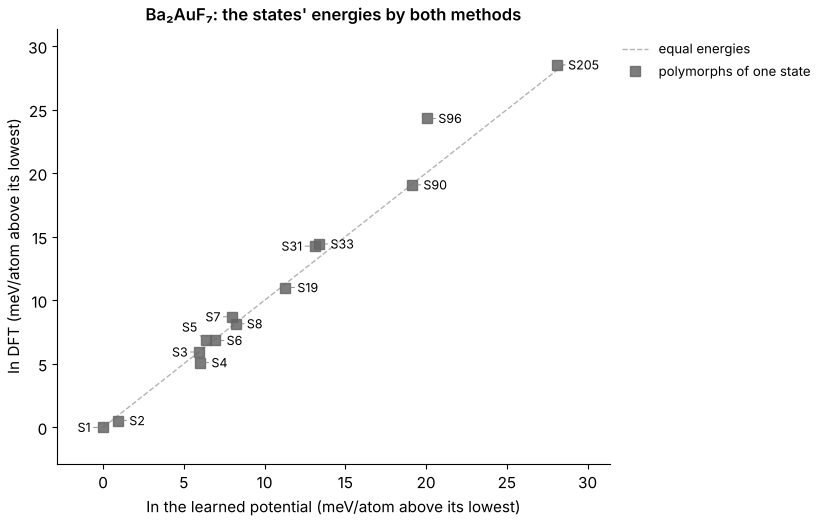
The static energies of the 14 states relaxed in r²SCAN+rVV10 against the learned potential's, by polymorph. Both put S1 lowest. After a common shift the two differ by 1.2 meV/atom, as a root mean square.

## Each polymorph's properties

The polymorphs' properties are for static structures, with no thermal expansion and no shift of the gap by vibrations.

Polymorph S1, which is taken as one ordered structure:
volume: 16.21 Å³/atom
r²SCAN+rVV10 gap: 2.186 eV
r²SCAN+rVV10 direct gap: 2.494 eV
gap in the hybrid: 6.234 eV
mean inverse hole mass: 0.24 per electron mass
mean inverse electron mass: 0.27 per electron mass
framework's ε∞: 2.63

Polymorph S2, which is taken as one ordered structure:
volume: 16.21 Å³/atom
r²SCAN+rVV10 gap: 1.989 eV
r²SCAN+rVV10 direct gap: 2.292 eV
gap in the hybrid: 6.045 eV
mean inverse hole mass: 0.24 per electron mass
mean inverse electron mass: 0.27 per electron mass

Polymorph S4, which is taken as one ordered structure:
volume: 16.24 Å³/atom
r²SCAN+rVV10 gap: 2.038 eV
r²SCAN+rVV10 direct gap: 2.282 eV
gap in the hybrid: 6.093 eV
mean inverse hole mass: 0.23 per electron mass
mean inverse electron mass: 0.23 per electron mass

Polymorph S3, which is taken as one ordered structure:
volume: 16.31 Å³/atom
r²SCAN+rVV10 gap: 1.964 eV
r²SCAN+rVV10 direct gap: 2.180 eV
gap in the hybrid: 6.024 eV
mean inverse hole mass: 0.26 per electron mass
mean inverse electron mass: 0.19 per electron mass

Polymorph S5, which is taken as one ordered structure:
volume: 16.31 Å³/atom
r²SCAN+rVV10 gap: 2.443 eV
r²SCAN+rVV10 direct gap: 2.463 eV
gap in the hybrid: 6.395 eV
mean inverse hole mass: 0.36 per electron mass
mean inverse electron mass: 0.10 per electron mass

Polymorph S6, which is taken as one ordered structure:
volume: 16.29 Å³/atom
r²SCAN+rVV10 gap: 2.459 eV
r²SCAN+rVV10 direct gap: 2.489 eV
gap in the hybrid: 6.414 eV
mean inverse hole mass: 0.37 per electron mass
mean inverse electron mass: 0.07 per electron mass

Polymorph S8, which is taken as one ordered structure:
volume: 16.34 Å³/atom
r²SCAN+rVV10 gap: 2.511 eV
r²SCAN+rVV10 direct gap: 2.513 eV
gap in the hybrid: 6.499 eV
mean inverse hole mass: 0.29 per electron mass
mean inverse electron mass: 0.01 per electron mass

Polymorph S7, which is taken as one ordered structure:
volume: 16.38 Å³/atom
r²SCAN+rVV10 gap: 2.642 eV
r²SCAN+rVV10 direct gap: 2.657 eV
gap in the hybrid: 6.652 eV
mean inverse hole mass: 0.24 per electron mass
mean inverse electron mass: 0.01 per electron mass

Polymorph S19, which is taken as one ordered structure:
volume: 16.41 Å³/atom
r²SCAN+rVV10 gap: 2.462 eV
r²SCAN+rVV10 direct gap: 2.487 eV
gap in the hybrid: 6.415 eV
mean inverse hole mass: 0.33 per electron mass
mean inverse electron mass: 0.08 per electron mass

Polymorph S31, which is taken as one ordered structure:
volume: 16.51 Å³/atom
r²SCAN+rVV10 gap: 2.579 eV
r²SCAN+rVV10 direct gap: 2.590 eV
gap in the hybrid: 6.564 eV
mean inverse hole mass: 0.24 per electron mass
mean inverse electron mass: 0.03 per electron mass

Polymorph S33, which is taken as one ordered structure:
volume: 16.49 Å³/atom
r²SCAN+rVV10 gap: 2.624 eV
r²SCAN+rVV10 direct gap: 2.644 eV
gap in the hybrid: 6.607 eV
mean inverse hole mass: 0.23 per electron mass
mean inverse electron mass: 0.06 per electron mass

Polymorph S90, which is taken as one ordered structure:
volume: 16.57 Å³/atom
r²SCAN+rVV10 gap: 2.294 eV
r²SCAN+rVV10 direct gap: 2.295 eV
gap in the hybrid: 6.207 eV
mean inverse hole mass: 0.28 per electron mass
mean inverse electron mass: 0.00 per electron mass

Polymorph S96, which is taken as one ordered structure:
volume: 16.46 Å³/atom
r²SCAN+rVV10 gap: 2.148 eV
r²SCAN+rVV10 direct gap: 2.154 eV
gap in the hybrid: 6.150 eV
mean inverse hole mass: 0.27 per electron mass
mean inverse electron mass: 0.03 per electron mass

Polymorph S205, which is taken as one ordered structure:
volume: 16.60 Å³/atom
r²SCAN+rVV10 gap: 2.449 eV
r²SCAN+rVV10 direct gap: 2.464 eV
gap in the hybrid: 6.397 eV
mean inverse hole mass: 0.27 per electron mass
mean inverse electron mass: 0.03 per electron mass

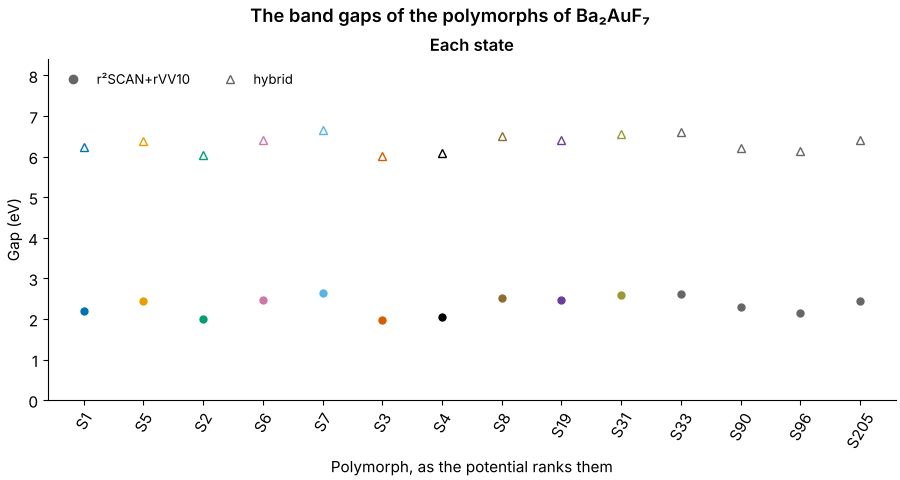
The gaps of each polymorph's states that have DFT, with the hybrid's as triangles; in r²SCAN+rVV10 S1 has 2.19 eV.

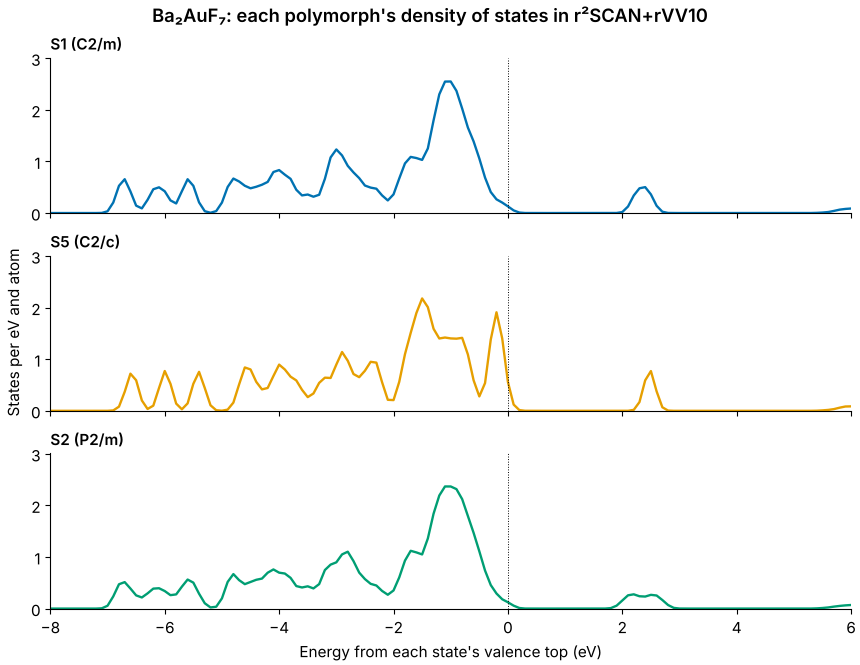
The density of states of S1, S5 and S2, the lowest 3 polymorphs in the potential at 300 K that have DFT. Each state's valence top is put at 0, and each is smeared by 0.1 eV.
